# Inelastic neutron scattering: CsNa5O3, polymorph S1

The nominal charges in CsNa5O3 are Cs +1, Na +1 and O -2.

The phonons here are calculated in the learned interatomic potential that was used for the structure search.

A neutron that creates a phonon loses that phonon's energy, so the scattering at each momentum transfer Q maps the spectrum. For one mode of angular frequency ω and eigenvector e, the strength is |Σ b·exp(−Q·U·Q/2)·(Q·e)/√m|²·(n + 1)·ħ/(2ω). Σ runs over the primitive cell's N atoms, b is the natural element's coherent scattering length in pymatgen's table, U the atom's mean square displacement, m its mass and n the mode's occupation. The dynamical matrix is taken at Q with the atoms' positions in its phases, so e already holds the phase factor through which the atoms interfere. S(Q, E) is the sum of the strengths in an energy bin, averaged over the directions of Q, and divided by N and by the bin's width. Modes under 0.1 THz are left out.

## Polymorph S1

The phonons are the learned potential's, from a supercell of 2052 atoms. In each of 40 shells of Q, 0.25 1/Å thick, 100 vectors were drawn at random. The table gives S(Q, E) in thousandths of fm² per meV and atom, averaged over ranges of Q in 1/Å. Empty rows are skipped. Below the optical modes the scattering comes from few of the vectors, and is the least sure. Warming fills the low modes, but its thermal factor also weakens every one-phonon line, so the warm spectrum can lie under the cold one at high energies.

| Energy (meV) | 20 K, Q 0 to 2 | 20 K, Q 2 to 4 | 20 K, Q 4 to 6 | 20 K, Q 6 to 8 | 20 K, Q 8 to 10 | 300 K, Q 2 to 10 |
| --- | --- | --- | --- | --- | --- | --- |
| 0.0 to 1.5 | 0.1 | 9.3 | 8.2 | 0.6 | 0.0 | 43.6 |
| 1.5 to 3.0 | 0.2 | 6.2 | 8.4 | 7.4 | 39.8 | 70.7 |
| 3.0 to 4.5 | 1.7 | 17.0 | 41.0 | 56.7 | 92.9 | 151.4 |
| 4.5 to 5.9 | 1.3 | 15.1 | 38.4 | 57.1 | 90.9 | 121.2 |
| 5.9 to 7.4 | 1.6 | 20.7 | 41.1 | 62.4 | 95.9 | 114.2 |
| 7.4 to 8.9 | 1.7 | 15.1 | 46.4 | 63.9 | 95.2 | 101.9 |
| 8.9 to 10.4 | 1.1 | 14.5 | 27.6 | 56.4 | 92.6 | 81.7 |
| 10.4 to 11.9 | 0.8 | 12.0 | 29.9 | 35.1 | 61.4 | 62.0 |
| 11.9 to 13.4 | 0.6 | 10.1 | 31.2 | 29.2 | 51.8 | 54.1 |
| 13.4 to 14.9 | 0.8 | 16.3 | 43.0 | 54.5 | 107.6 | 86.2 |
| 14.9 to 16.4 | 0.9 | 27.2 | 61.9 | 109.4 | 145.2 | 124.7 |
| 16.4 to 17.8 | 0.9 | 24.8 | 55.6 | 95.2 | 142.2 | 106.6 |
| 17.8 to 19.3 | 1.0 | 20.4 | 45.1 | 78.4 | 113.9 | 83.0 |
| 19.3 to 20.8 | 0.8 | 15.3 | 43.7 | 66.2 | 90.6 | 66.4 |
| 20.8 to 22.3 | 1.0 | 13.9 | 35.1 | 55.2 | 87.0 | 55.4 |
| 22.3 to 23.8 | 1.1 | 11.0 | 28.8 | 52.5 | 74.6 | 46.5 |
| 23.8 to 25.3 | 1.4 | 16.3 | 37.9 | 71.4 | 89.0 | 57.9 |
| 25.3 to 26.8 | 1.3 | 12.8 | 32.8 | 52.7 | 85.8 | 47.1 |
| 26.8 to 28.2 | 1.9 | 18.1 | 45.3 | 81.7 | 132.0 | 68.1 |
| 28.2 to 29.7 | 2.0 | 22.6 | 46.5 | 86.0 | 124.0 | 67.9 |
| 29.7 to 31.2 | 2.5 | 18.1 | 35.4 | 67.5 | 101.4 | 52.6 |
| 31.2 to 32.7 | 4.4 | 28.3 | 60.2 | 112.0 | 163.5 | 84.6 |
| 32.7 to 34.2 | 4.0 | 20.3 | 53.0 | 84.9 | 137.9 | 67.5 |
| 34.2 to 35.7 | 3.4 | 18.3 | 45.9 | 81.6 | 111.5 | 58.8 |
| 35.7 to 37.2 | 7.1 | 25.0 | 71.4 | 137.5 | 190.4 | 99.5 |
| 37.2 to 38.7 | 9.2 | 36.0 | 104.8 | 191.4 | 263.2 | 140.8 |
| 38.7 to 40.1 | 2.2 | 13.3 | 33.9 | 60.8 | 90.8 | 45.8 |
| 40.1 to 41.6 | 1.2 | 7.1 | 20.0 | 32.8 | 45.1 | 24.2 |
| 41.6 to 43.1 | 0.9 | 7.1 | 14.8 | 28.1 | 39.9 | 20.0 |
| 43.1 to 44.6 | 1.5 | 8.2 | 25.8 | 43.7 | 62.8 | 30.3 |
| 44.6 to 46.1 | 0.9 | 5.3 | 17.3 | 29.1 | 36.7 | 19.3 |
| 46.1 to 47.6 | 0.8 | 6.0 | 16.5 | 28.5 | 43.0 | 20.5 |
| 47.6 to 49.1 | 1.0 | 6.0 | 16.8 | 35.0 | 44.7 | 22.2 |
| 49.1 to 50.5 | 1.1 | 6.2 | 18.3 | 33.0 | 47.8 | 22.5 |
| 50.5 to 52.0 | 0.8 | 4.2 | 10.8 | 17.8 | 25.6 | 12.4 |
| 52.0 to 53.5 | 0.5 | 2.0 | 6.0 | 15.3 | 19.4 | 8.9 |
| 53.5 to 55.0 | 0.2 | 1.6 | 3.7 | 10.7 | 15.7 | 6.4 |
| 55.0 to 56.5 | 0.1 | 1.2 | 3.1 | 5.9 | 6.4 | 3.5 |
| 56.5 to 58.0 | 0.0 | 0.1 | 0.5 | 1.0 | 1.3 | 0.6 |

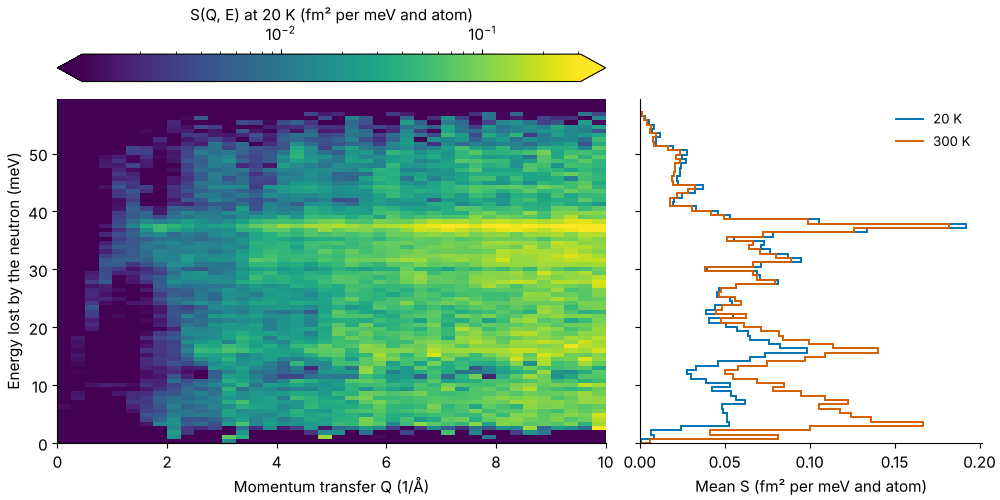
The coherent one-phonon scattering by a powder of S1 at 20 K (left, on a logarithmic scale), and its mean over Q from 2 to 10 1/Å at two temperatures (right). The speckle comes from sampling 100 vectors in each shell of Q.

These are the peaks of the mean spectrum at 20 K. A peak is a bin, 0.74 meV wide, that stands over three combined standard errors above the dip between it and any higher one. The search starts after the first bin that lies wholly above 0.1 THz, and at most the ten highest are listed.

| Energy (meV) | THz | S (fm² per meV and atom) | Standard error of S over ten batches of directions |
| --- | --- | --- | --- |
| 7.1 | 1.71 | 0.0618 | ±0.0023 |
| 16.0 | 3.86 | 0.0984 | ±0.0038 |
| 21.9 | 5.30 | 0.0547 | ±0.0020 |
| 27.9 | 6.74 | 0.0816 | ±0.0028 |
| 31.6 | 7.64 | 0.0948 | ±0.0014 |
| 37.5 | 9.08 | 0.1921 | ±0.0042 |
| 44.2 | 10.69 | 0.0375 | ±0.0015 |

## Limits

As a test, six supercells were drawn from the harmonic phonons' own distribution of displacements, with zero-point motion. This is the rms force that the harmonic constants miss in them, as a share of the whole, at the first of 100, 300 and 600 K where it passes 40%. The test's supercell is smaller than the phonons', and has harmonic constants of its own. A large share need not shift an element's mean frequency much.

| T (K) | All atoms of S1 | O | Na | Cs |
| --- | --- | --- | --- | --- |
| 600 | 43% | 45% | 41% | 50% |

The bars cover the sampling alone. Incoherent scattering, absorption, scattering by several phonons and the modes' widths are left out, as is which Q and E an instrument can reach. In S1 43% of the rms force at 600 K isn't harmonic, so its values at that temperature and above are rough. No separate long-range electric term is added to the phonons, so the splitting of longitudinal from transverse optical modes is missing at Γ and rough near it.


Relaxed in the learned potential, S1 has the same structure as S18, with no atom over 0.01 Å from its counterpart. So these values
  are that one structure's, and can't tell those polymorphs apart.